# Thermoelectric transport: In3Ag3N4O16, polymorph S10

The bands are VASP's, in r²SCAN, with a Hubbard U where the polymorph has one.

The nominal charges in In3Ag3N4O16 are In +3, Ag +1, N +5 and O -2.

## Thermoelectric transport in In3Ag3N4O16 (S10)

The values are those of state S10, which stands for the polymorph. The bands, and any rates of scattering, are those of the calculation of the carriers.

### From the bands alone

The Seebeck coefficient S is the mean entropy that a carrier takes with it, over its charge. It depends on how the time between collisions changes with energy, and not on its size, so with few carriers, all of one kind, the bands nearly settle it. Rigid bands are filled to each doping. Two simple models show how much it hangs on the scattering: one time for all carriers, and a rate in proportion to the density of states, as sound waves give. σ/τ is the conductivity for each second of that one time. A mean S is tr(σS)/tr σ, in which each direction counts by its conductivity, so off-diagonal terms can put it outside the three entries shown. The second model's rate can turn the sign of S, which is that model's doing and no prediction. Where heat excites about as many carriers as the doping gives, electrons and holes cancel in S, which then hangs on the gap and on the ratio of their times.

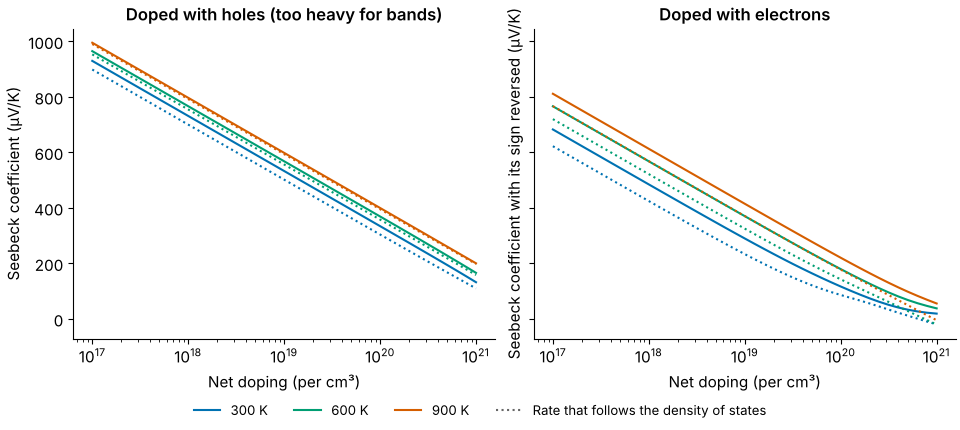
The Seebeck coefficient of In3Ag3N4O16 (S10) from its bands alone, for grains side by side. Solid lines give every carrier the same time between collisions, and dotted ones a rate of scattering in proportion to the density of states. Where the carriers are too heavy for bands, the values are only formal.

With holes, which are too heavy for band transport, so that these are formal values, BoltzTraP2's sums give the following, with S in μV/K:

| T (K) | Net doping per cm³ | Fermi level into the band (eV) | S xx | S yy | S zz | Mean S | Mean S in the second model | σ/τ (S/(m s)) |
| --- | --- | --- | --- | --- | --- | --- | --- | --- |
| 300 | 10¹⁷ | −0.234 | +927 | +922 | +977 | +930 | +899 | 3.03×10¹⁴ |
| 300 | 3×10¹⁷ | −0.205 | +832 | +828 | +883 | +835 | +804 | 9.08×10¹⁴ |
| 300 | 10¹⁸ | −0.174 | +728 | +724 | +779 | +732 | +701 | 3.03×10¹⁵ |
| 300 | 3×10¹⁸ | −0.146 | +634 | +629 | +684 | +637 | +606 | 9.07×10¹⁵ |
| 300 | 10¹⁹ | −0.114 | +530 | +526 | +580 | +533 | +502 | 3.02×10¹⁶ |
| 300 | 3×10¹⁹ | −0.086 | +435 | +431 | +486 | +439 | +408 | 9.03×10¹⁶ |
| 300 | 10²⁰ | −0.054 | +331 | +327 | +382 | +335 | +304 | 2.97×10¹⁷ |
| 300 | 3×10²⁰ | −0.023 | +235 | +231 | +287 | +239 | +211 | 8.60×10¹⁷ |
| 300 | 10²¹ | +0.015 | +126 | +122 | +179 | +132 | +110 | 2.51×10¹⁸ |
| 600 | 10¹⁷ | −0.513 | +958 | +953 | +1007 | +965 | +954 | 1.77×10¹⁴ |
| 600 | 3×10¹⁷ | −0.456 | +863 | +858 | +912 | +871 | +859 | 5.31×10¹⁴ |
| 600 | 10¹⁸ | −0.394 | +760 | +754 | +808 | +767 | +755 | 1.77×10¹⁵ |
| 600 | 3×10¹⁸ | −0.337 | +665 | +659 | +714 | +672 | +660 | 5.31×10¹⁵ |
| 600 | 10¹⁹ | −0.274 | +561 | +556 | +610 | +568 | +557 | 1.77×10¹⁶ |
| 600 | 3×10¹⁹ | −0.217 | +466 | +461 | +515 | +474 | +462 | 5.29×10¹⁶ |
| 600 | 10²⁰ | −0.154 | +362 | +356 | +411 | +369 | +358 | 1.75×10¹⁷ |
| 600 | 3×10²⁰ | −0.095 | +266 | +260 | +315 | +274 | +263 | 5.08×10¹⁷ |
| 600 | 10²¹ | −0.025 | +158 | +151 | +208 | +166 | +158 | 1.52×10¹⁸ |
| 900 | 10¹⁷ | −0.803 | +990 | +979 | +1032 | +996 | +991 | 1.26×10¹⁴ |
| 900 | 3×10¹⁷ | −0.718 | +895 | +885 | +937 | +901 | +896 | 3.78×10¹⁴ |
| 900 | 10¹⁸ | −0.624 | +791 | +781 | +833 | +797 | +792 | 1.26×10¹⁵ |
| 900 | 3×10¹⁸ | −0.539 | +697 | +686 | +738 | +702 | +698 | 3.78×10¹⁵ |
| 900 | 10¹⁹ | −0.445 | +593 | +582 | +635 | +599 | +594 | 1.26×10¹⁶ |
| 900 | 3×10¹⁹ | −0.360 | +498 | +488 | +540 | +504 | +499 | 3.77×10¹⁶ |
| 900 | 10²⁰ | −0.266 | +394 | +384 | +436 | +400 | +396 | 1.25×10¹⁷ |
| 900 | 3×10²⁰ | −0.178 | +299 | +288 | +341 | +305 | +301 | 3.65×10¹⁷ |
| 900 | 10²¹ | −0.077 | +195 | +182 | +236 | +201 | +198 | 1.12×10¹⁸ |

With four different tenths of the k-points left out of the fit, the mean S at 300 K and 10¹⁹ holes per cm³ is +532.8, +533.0, +532.6 and +533.1.

With electrons, BoltzTraP2's sums give the following, with S in μV/K:

| T (K) | Net doping per cm³ | Fermi level into the band (eV) | S xx | S yy | S zz | Mean S | Mean S in the second model | σ/τ (S/(m s)) |
| --- | --- | --- | --- | --- | --- | --- | --- | --- |
| 300 | 10¹⁷ | −0.140 | −687 | −689 | −640 | −683 | −623 | 3.95×10¹⁵ |
| 300 | 3×10¹⁷ | −0.112 | −592 | −595 | −545 | −588 | −528 | 1.18×10¹⁶ |
| 300 | 10¹⁸ | −0.080 | −489 | −491 | −442 | −485 | −425 | 3.95×10¹⁶ |
| 300 | 3×10¹⁸ | −0.051 | −395 | −397 | −347 | −391 | −332 | 1.18×10¹⁷ |
| 300 | 10¹⁹ | −0.018 | −294 | −296 | −245 | −290 | −234 | 3.91×10¹⁷ |
| 300 | 3×10¹⁹ | +0.018 | −206 | −209 | −155 | −203 | −153 | 1.15×10¹⁸ |
| 300 | 10²⁰ | +0.070 | −117 | −123 | −67 | −117 | −86 | 3.59×10¹⁸ |
| 300 | 3×10²⁰ | +0.156 | −45 | −58 | −32 | −53 | −36 | 9.38×10¹⁸ |
| 300 | 10²¹ | +0.340 | +6 | −25 | −71 | −19 | +20 | 2.07×10¹⁹ |
| 600 | 10¹⁷ | −0.339 | −760 | −775 | −723 | −766 | −720 | 3.44×10¹⁵ |
| 600 | 3×10¹⁷ | −0.282 | −666 | −680 | −629 | −672 | −626 | 1.03×10¹⁶ |
| 600 | 10¹⁸ | −0.220 | −562 | −576 | −525 | −568 | −522 | 3.44×10¹⁶ |
| 600 | 3×10¹⁸ | −0.162 | −467 | −482 | −431 | −474 | −428 | 1.03×10¹⁷ |
| 600 | 10¹⁹ | −0.098 | −364 | −379 | −328 | −371 | −326 | 3.42×10¹⁷ |
| 600 | 3×10¹⁹ | −0.037 | −270 | −286 | −237 | −278 | −235 | 1.01×10¹⁸ |
| 600 | 10²⁰ | +0.041 | −169 | −188 | −147 | −180 | −143 | 3.23×10¹⁸ |
| 600 | 3×10²⁰ | +0.142 | −81 | −107 | −104 | −99 | −65 | 8.61×10¹⁸ |
| 600 | 10²¹ | +0.320 | −1 | −47 | −109 | −38 | +20 | 1.92×10¹⁹ |
| 900 | 10¹⁷ | −0.560 | −795 | −821 | −802 | −812 | −767 | 2.94×10¹⁵ |
| 900 | 3×10¹⁷ | −0.475 | −701 | −727 | −707 | −717 | −672 | 8.83×10¹⁵ |
| 900 | 10¹⁸ | −0.382 | −597 | −623 | −604 | −613 | −569 | 2.94×10¹⁶ |
| 900 | 3×10¹⁸ | −0.296 | −502 | −528 | −510 | −519 | −474 | 8.81×10¹⁶ |
| 900 | 10¹⁹ | −0.202 | −398 | −425 | −407 | −415 | −371 | 2.93×10¹⁷ |
| 900 | 3×10¹⁹ | −0.113 | −304 | −331 | −316 | −321 | −278 | 8.68×10¹⁷ |
| 900 | 10²⁰ | −0.007 | −201 | −230 | −226 | −221 | −178 | 2.78×10¹⁸ |
| 900 | 3×10²⁰ | +0.111 | −109 | −144 | −169 | −134 | −90 | 7.43×10¹⁸ |
| 900 | 10²¹ | +0.288 | −18 | −65 | −128 | −56 | +5 | 1.68×10¹⁹ |

With four different tenths of the k-points left out of the fit, the mean S at 300 K and 10¹⁹ electrons per cm³ is −290.2, −290.1, −290.4 and −290.1.

### With calculated scattering

The power factor S²σ needs the time between collisions, which the calculation of the mobility gave state by state. The figure of merit is zT = S²σT/(κₑ + κₗ), where κₑ is the heat that the carriers conduct and κₗ the lattice's. The means are for grains side by side, which is the most that a polycrystal can conduct. In their Seebeck coefficient each direction counts by its conductivity, whereas AMSET's printout, shown with the mobility, has the plain mean. By convention here, the highest power factor is sought only where the Seebeck coefficient is at least 100 μV/K in size, and the highest zT at any doping. L = κₑ/σT is the Lorenz number, which tends to π²k²/3e² in a metal. The lattice's conductivity hasn't been calculated, so no zT is given.

With electrons at 300 K, the tensors that AMSET returned give:

| Electrons per cm³ | σ (S/cm) | S (μV/K) | S²σ (μW/(cm K²)) | κₑ (W/(m K)) | L (10⁻⁸ V²/K²) |
| --- | --- | --- | --- | --- | --- |
| 3×10¹⁷ | 0.278 | −562 | 0.0877 | 1.50×10⁻⁴ | 1.80 |
| 10¹⁸ | 0.904 | −461 | 0.192 | 4.91×10⁻⁴ | 1.81 |
| 3×10¹⁸ | 2.62 | −370 | 0.358 | 0.00144 | 1.83 |
| 10¹⁹ | 8.29 | −273 | 0.617 | 0.00463 | 1.86 |
| 3×10¹⁹ | 23.0 | −192 | 0.850 | 0.0131 | 1.91 |
| 10²⁰ | 68.1 | −118 | 0.951 | 0.0400 | 1.96 |
| 3×10²⁰ | 184 | −60 | 0.659 | 0.112 | 2.04 |

The power factor peaks, between those rows, at 0.956 μW/(cm K²), with 8.0×10¹⁹ electrons per cm³ and S = −131 μV/K. The coarser mesh gives 0.965.

With electrons at 600 K, the tensors that AMSET returned give:

| Electrons per cm³ | σ (S/cm) | S (μV/K) | S²σ (μW/(cm K²)) | κₑ (W/(m K)) | L (10⁻⁸ V²/K²) |
| --- | --- | --- | --- | --- | --- |
| 3×10¹⁷ | 0.113 | −668 | 0.0506 | 1.06×10⁻⁴ | 1.56 |
| 10¹⁸ | 0.375 | −565 | 0.120 | 3.51×10⁻⁴ | 1.56 |
| 3×10¹⁸ | 1.11 | −472 | 0.248 | 0.00104 | 1.56 |
| 10¹⁹ | 3.64 | −370 | 0.499 | 0.00342 | 1.57 |
| 3×10¹⁹ | 10.6 | −279 | 0.825 | 0.0100 | 1.58 |
| 10²⁰ | 33.3 | −184 | 1.12 | 0.0320 | 1.60 |
| 3×10²⁰ | 89.4 | −103 | 0.948 | 0.0885 | 1.65 |

The power factor peaks, between those rows, at 1.14 μW/(cm K²), with 1.3×10²⁰ electrons per cm³ and S = −166 μV/K. The coarser mesh gives 1.13.

With electrons at 900 K, the tensors that AMSET returned give:

| Electrons per cm³ | σ (S/cm) | S (μV/K) | S²σ (μW/(cm K²)) | κₑ (W/(m K)) | L (10⁻⁸ V²/K²) |
| --- | --- | --- | --- | --- | --- |
| 3×10¹⁷ | 0.0651 | −714 | 0.0332 | 7.14×10⁻⁵ | 1.22 |
| 10¹⁸ | 0.216 | −610 | 0.0805 | 2.37×10⁻⁴ | 1.22 |
| 3×10¹⁸ | 0.644 | −516 | 0.172 | 7.05×10⁻⁴ | 1.22 |
| 10¹⁹ | 2.12 | −414 | 0.363 | 0.00232 | 1.22 |
| 3×10¹⁹ | 6.21 | −321 | 0.638 | 0.00680 | 1.22 |
| 10²⁰ | 19.6 | −220 | 0.951 | 0.0216 | 1.22 |
| 3×10²⁰ | 51.8 | −132 | 0.905 | 0.0573 | 1.23 |
| 10²¹ | 110 | −42 | 0.192 | 0.119 | 1.20 |

The power factor peaks, between those rows, at 1.01 μW/(cm K²), with 1.7×10²⁰ electrons per cm³ and S = −176 μV/K. The coarser mesh gives 1.00.

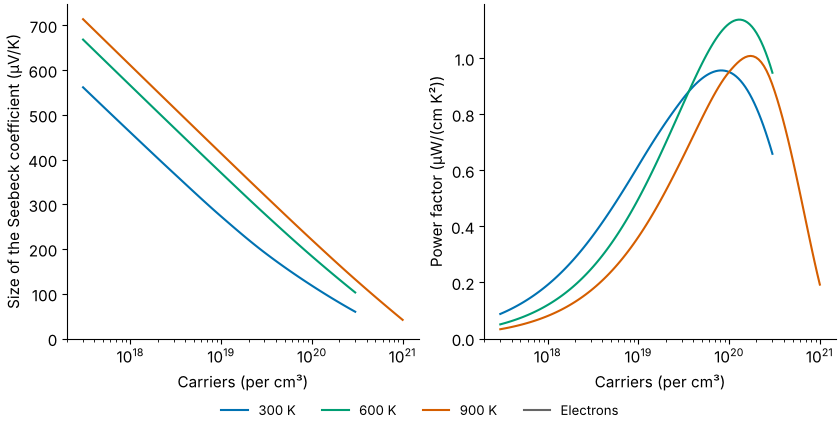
The Seebeck coefficient and power factor of In3Ag3N4O16 (S10) against doping, for grains side by side, with calculated scattering rates. Each curve ends at 10²¹ per cm³, or sooner where the Fermi level lies too deep in the band for these sums. The free path is too short for the Boltzmann equation for electrons at 600 and 900 K.

### Limits

The error bar on a Seebeck coefficient from the bands alone is its largest change when a tenth of the k-points is left out of the fit. An error bar on a value with calculated scattering is its change on a coarser mesh. That covers the sampling alone, and not the functional or the model. The electrons' coupling to polar phonons is α = 3.8, and AMSET's rates are only of the first order in it, so their mobility from the Boltzmann equation is rough. Along [1 0 1] the electrons' mass is over 3, so their motion that way would be by hopping, and band transport's values along it aren't to be believed. At 600 and 900 K the electrons' free path is no more than an atomic spacing, so the Boltzmann equation fails there, with all that rests on it. Spin–orbit coupling is left out of S10, though heavy elements make up much of a band edge in the run that relaxed the cell, so that side's mass is uncertain. No power factor is given for holes. The holes' conductivity mass is over 3 electron masses, so they would go only about an atomic spacing between collisions, and band transport doesn't describe them. The holes are so heavy that they may hop, and the Seebeck coefficient of a band then doesn't apply. A power factor is only as good as the mobility, whose limits it shares, and so is zT. The bands are taken as rigid, and as they are at 0 K. Whether the crystal can be doped so far, or survives these temperatures, isn't decided here.
